# Raman spectra of a single crystal: Mg5Sb4S2O9, polymorph S1

The nominal charges in Mg5Sb4S2O9 are Mg +2, Sb +3, S -2 and O -2.

The modes are from r²SCAN+rVV10, and the response to a field from r²SCAN, in our DFT code.

A single crystal shows a mode's Raman tensor entry by entry. With the laser polarised along i and the analyser along j, a line's area goes as the square of the entry ij, summed over a degenerate mode's partners, times (ν₀ − ν)⁴ (n + 1)/ν, as in a powder. The tensors are those calculated for the Raman spectrum, in the Cartesian axes of the relaxed cell, and are printed in its log.

The largest area is that of the mode at 153 cm⁻¹ (Ag) in the geometry xx, where the squared entry is 9.3831 Å⁴/amu. With that as 100, at 532 nm and 300 K, the areas are:

| cm⁻¹ | Symmetry | xx | yy | zz | yz | xz | xy |
| --- | --- | --- | --- | --- | --- | --- | --- |
| 59.1 | Ag | 23.2 | 5.6 | 14.0 | 3.2 | 1.3 | 0.7 |
| 71.0 | Ag | 1.2 | 0.2 | 9.9 | 0.4 | 5.6 | 11.9 |
| 76.1 | Ag | 15.0 | 14.9 | 5.4 | 5.2 | 0.8 | 0.1 |
| 85.0 | Ag | 0.0 | 0.0 | 6.1 | 0.2 | 2.3 | 10.5 |
| 92.4 | Ag | 17.7 | 2.1 | 7.6 | 0.2 | 0.0 | 0.4 |
| 95.4 | Ag | 0.2 | 6.0 | 0.2 | 14.6 | 0.0 | 5.6 |
| 110.4 | Ag | 22.4 | 3.8 | 1.2 | 0.1 | 5.3 | 0.4 |
| 114.0 | Ag | 4.5 | 1.0 | 11.8 | 0.2 | 1.7 | 7.4 |
| 117.4 | Ag | 66.2 | 0.7 | 5.1 | 1.0 | 0.2 | 3.6 |
| 119.9 | Ag | 31.8 | 0.0 | 16.3 | 3.5 | 13.1 | 5.7 |
| 128.0 | Ag | 45.1 | 24.8 | 0.9 | 32.4 | 12.5 | 0.3 |
| 143.5 | Ag | 0.0 | 1.6 | 11.9 | 1.3 | 2.1 | 1.2 |
| 152.8 | Ag | 100.0 | 0.0 | 0.8 | 0.2 | 0.6 | 1.4 |
| 162.0 | Ag | 1.2 | 30.4 | 22.7 | 4.9 | 2.0 | 0.1 |
| 172.6 | Ag | 24.8 | 37.1 | 38.0 | 0.6 | 0.0 | 0.6 |
| 179.4 | Ag | 24.9 | 1.0 | 28.5 | 2.3 | 0.7 | 0.0 |
| 195.6 | Ag | 0.2 | 12.2 | 0.1 | 1.7 | 0.5 | 1.2 |
| 201.5 | Ag | 0.2 | 0.0 | 2.5 | 0.1 | 0.0 | 0.2 |
| 214.4 | Ag | 12.5 | 1.0 | 0.5 | 0.4 | 0.4 | 0.0 |
| 224.0 | Ag | 1.1 | 5.0 | 0.0 | 3.2 | 0.9 | 0.0 |
| 235.3 | Ag | 35.1 | 18.1 | 20.8 | 1.5 | 0.1 | 0.3 |
| 251.7 | Ag | 3.5 | 19.2 | 9.4 | 4.0 | 0.0 | 0.6 |
| 257.2 | Ag | 0.0 | 0.1 | 0.0 | 0.0 | 0.0 | 0.1 |
| 264.0 | Ag | 0.2 | 0.2 | 0.0 | 0.2 | 0.0 | 0.9 |
| 272.5 | Ag | 2.9 | 0.2 | 0.2 | 0.2 | 0.7 | 0.8 |
| 292.5 | Ag | 2.0 | 0.1 | 1.6 | 0.7 | 2.7 | 0.5 |
| 297.0 | Ag | 0.2 | 0.9 | 1.6 | 0.2 | 0.0 | 0.1 |
| 308.5 | Ag | 0.0 | 0.7 | 0.0 | 0.1 | 0.2 | 0.4 |
| 313.1 | Ag | 6.6 | 0.7 | 0.3 | 3.8 | 2.0 | 1.6 |
| 326.5 | Ag | 0.5 | 0.0 | 0.0 | 0.5 | 0.3 | 0.0 |
| 336.5 | Ag | 7.4 | 6.4 | 11.6 | 0.4 | 0.0 | 0.6 |
| 343.7 | Ag | 5.2 | 2.8 | 9.0 | 0.5 | 1.6 | 3.2 |
| 359.4 | Ag | 1.3 | 0.0 | 0.5 | 0.0 | 0.2 | 0.8 |
| 362.3 | Ag | 14.1 | 3.9 | 13.9 | 1.3 | 0.3 | 0.5 |
| 366.3 | Ag | 15.0 | 8.9 | 13.1 | 5.5 | 0.4 | 5.7 |
| 386.6 | Ag | 0.3 | 0.2 | 0.3 | 0.3 | 0.7 | 0.3 |
| 398.5 | Ag | 1.1 | 0.2 | 0.7 | 0.2 | 0.2 | 0.0 |
| 404.7 | Ag | 0.4 | 2.4 | 0.4 | 0.2 | 0.3 | 0.0 |
| 408.5 | Ag | 1.7 | 0.3 | 1.4 | 0.0 | 0.0 | 0.4 |
| 429.0 | Ag | 0.3 | 0.0 | 0.0 | 1.1 | 1.1 | 2.8 |
| 432.2 | Ag | 0.1 | 1.4 | 0.8 | 0.0 | 0.4 | 0.1 |
| 444.8 | Ag | 3.0 | 5.5 | 0.2 | 0.1 | 1.1 | 0.0 |
| 451.2 | Ag | 1.4 | 3.0 | 2.7 | 0.0 | 0.1 | 0.1 |
| 470.2 | Ag | 0.6 | 0.7 | 0.4 | 0.8 | 0.4 | 0.2 |
| 479.1 | Ag | 3.2 | 1.7 | 2.1 | 0.2 | 0.0 | 0.0 |
| 496.1 | Ag | 1.8 | 1.2 | 0.0 | 0.1 | 2.2 | 0.6 |
| 523.7 | Ag | 0.2 | 0.4 | 1.2 | 0.0 | 0.1 | 1.6 |
| 528.1 | Ag | 0.1 | 0.0 | 0.1 | 0.2 | 0.3 | 0.0 |
| 552.3 | Ag | 3.5 | 0.9 | 8.3 | 0.6 | 3.6 | 0.5 |
| 598.2 | Ag | 0.6 | 0.3 | 3.8 | 0.0 | 0.7 | 2.8 |
| 606.3 | Ag | 7.6 | 9.2 | 0.8 | 0.8 | 0.9 | 0.2 |
| 642.3 | Ag | 9.2 | 3.6 | 0.4 | 0.2 | 0.0 | 0.8 |
| 674.8 | Ag | 1.6 | 1.6 | 4.2 | 3.8 | 0.1 | 0.0 |
| 677.8 | Ag | 3.4 | 3.8 | 4.3 | 5.5 | 0.6 | 1.8 |
| 703.3 | Ag | 0.7 | 7.1 | 0.0 | 0.5 | 0.2 | 0.0 |
| 737.2 | Ag | 0.3 | 0.0 | 0.6 | 2.2 | 1.0 | 0.2 |
| 744.4 | Ag | 33.2 | 72.6 | 51.0 | 0.7 | 0.0 | 0.0 |

The Raman tensors are static ones, which hold for a laser well below the crystal's electronic transitions. On its k-mesh, r²SCAN+rVV10 gives a gap of 2.77 eV and a smallest direct gap of 2.80 eV. The r²SCAN run for the field gives a gap of 2.81 eV on its own mesh. The laser's 2.33 eV is 0.44 eV below the smallest calculated gap, where the approach to resonance can already strengthen some lines more than others.

These gaps are only a guide to where absorption starts, since semilocal functionals tend to make gaps too small, a k-mesh can miss the band edges, and excitons are left out. The modes' frequencies and symmetries don't depend on the laser, but the strengths are those of scattering far from resonance, and a spectrum measured with this laser may have different ones.

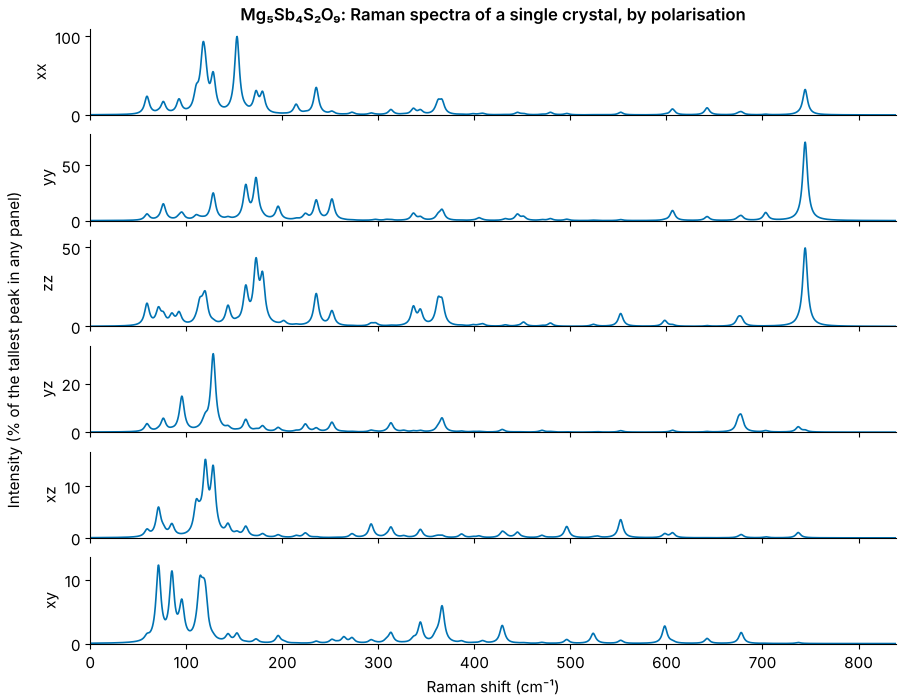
The Raman spectra of a single crystal of polymorph S1 of Mg5Sb4S2O9 at 532 nm and 300 K, with resonance left out. Each panel's two letters are the Cartesian axes along which the incoming and the scattered light are polarised, and each has its own scale. Lines are drawn 6 cm⁻¹ wide.
